# Isotope shifts of the vibrations: LuTiFeIrPt, polymorph F2

LuTiFeIrPt is treated as an alloy, with no charges.

## Ordering F2-1 (P-1)

It stands for 67% of the polymorph at 300 K. Its modes are its own, so what follows isn't averaged with other orderings.

The modes are from r²SCAN+rVV10, in our DFT code. The log of the vibrations tells of the spins.

Changing an isotope changes the masses and leaves the force constants alone, so the shifts show which atoms each line belongs to. The dynamical matrix was built again from the force constants that were calculated for the vibrations at Γ, with each of the elements below in turn given another mass, and modes were paired by the overlap of their eigenvectors. A star marks a pair whose squared overlap is under 0.7, where the new mass mixes neighbouring modes and the shift means little. The masses are physical constants.

| Element | Usual mass (amu) | Substituted mass (amu) |
| --- | --- | --- |
| Ti | 47.867 | 49.945 |
| Fe | 55.845 | 56.935 |

| cm⁻¹ | Symmetry | Ti's share (%), and shift with ⁵⁰Ti (cm⁻¹) | Fe's share (%), and shift with ⁵⁷Fe (cm⁻¹) |
| --- | --- | --- | --- |
| 44.3 | Au | 1, -0.01 | 2, -0.01 |
| 45.8 | Au | 1, -0.01 | 3, -0.01 |
| 46.5 | Ag | 1, -0.01 | 3, -0.01 |
| 55.0 | Ag | 1, -0.02 | 1, 0.00 |
| 55.7 | Au | 1, -0.01 | 2, -0.01 |
| 59.5 | Ag | 1, -0.01 | 1, 0.00 |
| 60.7 | Au | 3, -0.03 | 5, -0.03 |
| 63.4 | Ag | 2, -0.03 | 5, -0.03 |
| 65.0 | Au | 2, -0.02 | 3, -0.02 |
| 65.1 | Ag | 3, -0.05 | 0, 0.00 |
| 66.9 | Ag | 2, -0.02 | 0, 0.00 |
| 69.3 | Au | 1, -0.01 | 2, -0.01 |
| 71.9 | Au | 1, -0.02 | 2, -0.01 |
| 71.9 | Ag | 2, -0.04 | 0, 0.00 |
| 74.6 | Au | 1, -0.02 | 11, -0.08 |
| 75.2 | Au | 1, -0.02 | 5, -0.04 |
| 75.9 | Ag | 3, -0.05 | 8, -0.06 |
| 78.6 | Ag | 1, -0.02 | 3, -0.03 |
| 79.0 | Au | 2, -0.03 | 3, -0.02 |
| 81.7 | Au | 3, -0.06 | 11, -0.09 |
| 82.6 | Ag | 2, -0.04 | 1, 0.00 |
| 86.5 | Ag | 4, -0.07 | 2, -0.02 |
| 86.6 | Au | 5, -0.09 | 1, -0.01 |
| 87.5 | Au | 4, -0.07 | 21, -0.18 |
| 88.4 | Ag | 4, -0.07 | 0, 0.00 |
| 89.3 | Au | 4, -0.07 | 9, -0.08 |
| 89.4 | Ag | 5, -0.09 | 10, -0.09 |
| 91.4 | Au | 3, -0.06 | 8, -0.07 |
| 92.7 | Au | 2, -0.05 | 10, -0.09 |
| 94.2 | Ag | 4, -0.09 | 1, -0.01 |
| 95.0 | Ag | 5, -0.10 | 1, -0.01 |
| 95.1 | Au | 4, -0.09 | 10, -0.10 |
| 95.9 | Au | 3, -0.06 | 6, -0.05 |
| 96.9 | Ag | 4, -0.08 | 0, 0.00 |
| 98.0 | Au | 3, -0.05 | 3, -0.03 |
| 99.5 | Ag | 4, -0.09 | 2, -0.02 |
| 101.1 | Ag | 8, -0.17 | 2, -0.02 |
| 103.1 | Au | 8, -0.17 | 3, -0.03 |
| 103.2 | Ag | 6, -0.13 | 3, -0.03 |
| 104.2 | Au | 8, -0.18 | 3, -0.03 |
| 108.3 | Ag | 3, -0.07 | 1, -0.01 |
| 110.0 | Ag | 3, -0.07 | 2, -0.02 |
| 110.8 | Au | 5, -0.15 | 4, -0.05 |
| 111.4 | Au | 8, -0.17 | 7, -0.08 |
| 114.0 | Ag | 10, -0.25 | 9, -0.10 |
| 115.2 | Au | 1, -0.03 | 4, -0.05 |
| 116.1 | Au | 6, -0.15 | 5, -0.06 |
| 117.3 | Ag | 2, -0.04 | 1, -0.01 |
| 118.3 | Au | 8, -0.22 | 6, -0.07 |
| 119.2 | Ag | 4, -0.11 | 2, -0.03 |
| 121.6 | Au | 3, -0.08 | 2, -0.03 |
| 122.4 | Au | 6, -0.17 | 3, -0.03 |
| 123.1 | Au | 4, -0.09 | 3, -0.04 |
| 124.7 | Ag | 11, -0.30 | 3, -0.03 |
| 125.8 | Au | 4, -0.12 | 2, -0.02 |
| 126.7 | Ag | 11, -0.32 | 2, -0.03 |
| 129.9 | Ag | 13, -0.37 | 2, -0.02 |
| 130.4 | Au | 7, -0.19 | 2, -0.03 |
| 131.4 | Ag | 9, -0.26 | 2, -0.02 |
| 135.8 | Au | 5, -0.16 | 9, -0.12 |
| 137.2 | Ag | 6, -0.17 | 10, -0.13 |
| 138.9 | Ag | 7, -0.22 | 3, -0.04 |
| 139.2 | Au | 5, -0.16 | 4, -0.06 |
| 143.2 | Ag | 3, -0.09 | 1, -0.01 |
| 145.6 | Ag | 3, -0.12 | 3, -0.05 |
| 149.5 | Au | 22, -0.75 | 16, -0.24 |
| 153.8 | Au | 14, -0.49 | 20, -0.31 |
| 155.6 | Au | 13, -0.45 | 22, -0.31 |
| 157.4 | Ag | 19, -0.69 | 29, -0.44 |
| 160.5 | Ag | 43, -1.51 | 33, -0.53 |
| 164.6 | Ag | 55, -1.85 | 21, -0.33 |
| 164.6 | Au | 61, -2.12 | 21, -0.33 |
| 169.0 | Ag | 75, -2.63 | 3, -0.05 |
| 169.2 | Au | 55, -1.99 | 12, -0.20 |
| 170.9 | Au | 59, -2.08 | 10, -0.16 |
| 172.8 | Au | 57, -2.10 | 7, -0.12 |
| 176.4 | Ag | 61, -2.30 | 9, -0.16 |
| 180.4 | Ag | 65, -2.49 | 17, -0.30 |
| 182.6 | Au | 20, -0.86 | 42, -0.75 |
| 183.9 | Au | 35, -1.68 | 34, -0.62 |
| 186.3 | Au | 54, -1.82 | 24, -0.43 |
| 187.7 | Ag | 56, -2.33 | 26, -0.50 |
| 191.8 | Ag | 78, -3.09 | 11, -0.20 |
| 193.9 | Ag | 52, -2.16 | 29, -0.56 |
| 193.9 | Au | 51, -2.11 | 28, -0.52 |
| 197.5 | Au | 64, -2.69 | 18, -0.34 |
| 199.4 | Au | 53, -2.26 | 29, -0.57 |
| 203.2 | Au | 38, -1.62 | 52, -1.01 |
| 207.8 | Au | 46, -2.05 | 40, -0.82 |
| 210.5 | Ag | 40, -1.79 | 50, -1.01 |
| 212.5 | Ag | 64, -3.16 | 19, -0.42 |
| 215.5 | Au | 19, -0.91 | 49, -0.99 |
| 215.9 | Ag | 49, -1.93 | 22, -0.43 |
| 222.7 | Au | 61, -2.76 | 27, -0.58 |
| 223.5 | Ag | 53, -2.74 | 32, -0.73 |
| 224.4 | Au | 35, -1.59 | 55, -1.16 |
| 225.7 | Ag | 36, -1.67* | 56, -1.21 |
| 226.5 | Ag | 61, -2.45* | 30, -0.58 |
| 232.5 | Au | 28, -1.32 | 63, -1.38 |
| 234.7 | Au | 28, -1.30 | 63, -1.40 |
| 236.0 | Ag | 36, -1.70 | 54, -1.22 |
| 239.9 | Au | 34, -1.62 | 56, -1.27 |
| 239.9 | Ag | 38, -1.85 | 59, -1.34 |
| 249.1 | Au | 29, -1.43 | 61, -1.45 |
| 262.7 | Au | 26, -1.46 | 59, -1.51 |
| 279.1 | Ag | 97, -5.73 | 2, -0.06 |
| 284.4 | Ag | 49, -3.09 | 48, -1.33 |
| 284.6 | Au | 46, -2.89 | 51, -1.43 |
| 290.2 | Au | 48, -3.25 | 47, -1.39 |
| 295.7 | Au | 26, -1.21 | 66, -1.78 |
| 303.4 | Ag | 24, -1.31 | 70, -2.01 |
| 307.6 | Au | 27, -1.52 | 68, -1.98 |
| 311.1 | Ag | 1, -0.07 | 97, -2.92 |
| 344.8 | Au | 7, -0.48 | 79, -2.60 |
| 353.2 | Ag | 1, -0.06 | 97, -3.28 |
| 355.6 | Au | 1, -0.08 | 96, -3.29 |
| 371.0 | Au | 0, -0.03 | 88, -3.13 |

For a small change of mass, or a mode that the element dominates, and unless the mode mixes with a near one of its own symmetry, a shift is close to ω[√(1 − s(1 − m/m′)) − 1], where m and m′ are the two masses and s is the element's share of the kinetic energy. That is exact for a diatomic molecule, and for any mode to first order in the change of mass. For the mode at 279 cm⁻¹ (Ag) with ⁵⁰Ti that is 279.1 × [√(1 − 0.974 × 0.0416) − 1] = -5.71 cm⁻¹, against -5.73 from the whole matrix. The shifts are harmonic, and leave out the change of volume and the disorder of a mixture of isotopes.

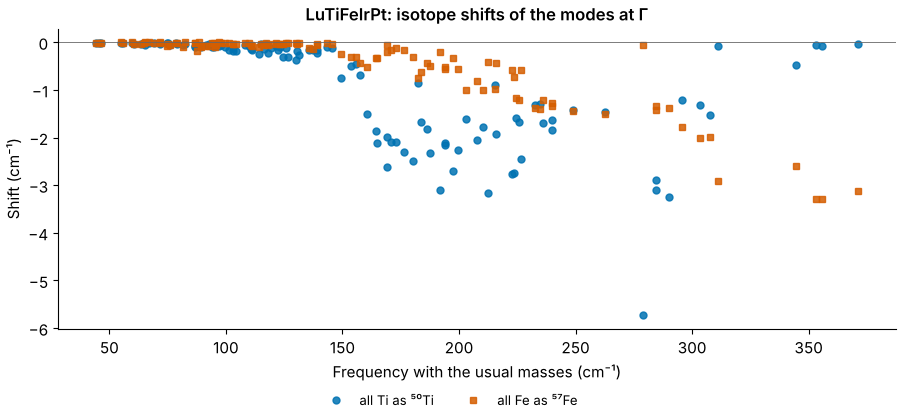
How far each real mode at Γ of ordering F2-1 (P-1) moves when all atoms of one element are given another isotope's mass.
